# The melt: density, structure, diffusion, conductivity and viscosity: Sm4Au3Br11, polymorph S6

The nominal charges in Sm4Au3Br11 are Sm +2, Au +1 and Br -1.

Classical molecular dynamics of the melt in a learned interatomic potential, with diffusion from mean squared displacements and viscosity from the Green–Kubo relation. A melt has no memory of a polymorph, so this holds for the composition. The box holds 216 atoms for 82 ps, so the melt cannot part into two liquids or lose a gas as a real one might, and diffusion in so small a box is somewhat too slow. The nuclei are classical, and the potential has no explicit electrons.

A box of 216 atoms was melted at 1513 K and drawn out into a cube. Copies were run at 1.05, 1.2 and 1.35 times 1010 K, a working value that was set from the runs on polymorph S6 and is not a melting point. Each settled for 12 ps and was measured for 20 ps at zero pressure, and then ran for 50 ps at its mean volume with a weak thermostat. The time step was 3 fs.

A run is left out if it swelled to over 2.5 times the volume of the crystal at rest, as when something boils off, or if its volume drifted steadily by over 6% from the first three tenths of the measured stretch to the last three. So is any run hotter than one that swelled.

| T (K) | Volume over the crystal's | Drift (%) | Kept |
| --- | --- | --- | --- |
| 1060 | 1.27 ± 0.04 | -5.5 | yes |
| 1210 | 1.26 ± 0.03 | -3.7 | yes |
| 1360 | 1.31 ± 0.02 | -2.0 | yes |

At 1060 and 1210 K the volume still changed by over 3%, so the values there are rough.

## Density and heat capacity

The enthalpy is measured from the crystal at rest, whose volume is 28.84 Å³ per atom. Errors are from five blocks, and are doubled, since a melt's blocks are correlated. The density is 1.66054 × 115.071/V, where 115.071 is the mean atomic mass.

| T set (K) | T found (K) | Enthalpy (meV/atom) | V (Å³/atom) | Density (g/cm³) |
| --- | --- | --- | --- | --- |
| 1060 | 1054 | 351.9 ± 9.9 | 36.70 ± 1.02 | 5.206 ± 0.145 |
| 1210 | 1222 | 411.7 ± 9.1 | 36.46 ± 0.84 | 5.241 ± 0.121 |
| 1360 | 1374 | 467.9 ± 13.8 | 37.90 ± 0.61 | 5.041 ± 0.081 |

A melt that is still settling, or boiling, shows a drift. These are successive tenths of each measured stretch, as the enthalpy and V.

| Tenth | 1060 K | 1210 K | 1360 K |
| --- | --- | --- | --- |
| 1 | 354.5, 36.74 | 422.8, 38.40 | 472.7, 38.96 |
| 2 | 360.3, 37.23 | 413.1, 37.68 | 478.7, 38.71 |
| 3 | 374.6, 37.84 | 419.2, 37.28 | 481.1, 38.17 |
| 4 | 358.5, 37.98 | 403.7, 35.25 | 472.4, 37.64 |
| 5 | 349.5, 37.52 | 406.1, 35.35 | 455.4, 36.69 |
| 6 | 358.4, 37.69 | 419.7, 35.73 | 438.1, 37.20 |
| 7 | 347.8, 36.34 | 392.4, 35.81 | 450.3, 38.10 |
| 8 | 333.1, 34.80 | 397.5, 36.27 | 463.2, 38.03 |
| 9 | 340.8, 35.40 | 420.1, 36.11 | 478.1, 37.90 |
| 10 | 341.8, 35.47 | 422.5, 36.73 | 489.0, 37.64 |

A straight line's slope is Σ (T − T̄) y / Σ (T − T̄)², with the temperatures found, and its error is from the points' errors or their scatter, whichever is larger. With y = ln V the expansion is 5.03/51243 = 98 ± 101 × 10⁻⁶/K, and with y the enthalpy the heat capacity is 18563/51243 = 0.3623 meV/K per atom, or 4.20 ± 0.61 k.

## Structure

g(r) is the density of one element's atoms at a distance r from another's, over their mean density. It was gathered in steps of 0.05 Å, and is printed in steps of 0.1 Å from the first that isn't empty.

At 1060 K:

| r (Å) | Br–Br | Br–Sm | Br–Au | Sm–Sm | Sm–Au | Au–Au |
| --- | --- | --- | --- | --- | --- | --- |
| 2.25 | 0 | 0 | 0.04 | 0 | 0 | 0 |
| 2.35 | 0 | 0 | 0.25 | 0 | 0 | 0.08 |
| 2.45 | 0 | 0.05 | 0.66 | 0 | 0 | 2.93 |
| 2.55 | 0 | 0.55 | 0.87 | 0 | 0 | 12.08 |
| 2.65 | 0 | 2.27 | 0.71 | 0 | 0.02 | 23.74 |
| 2.75 | 0 | 4.70 | 0.63 | 0 | 0.10 | 26.93 |
| 2.85 | 0 | 5.91 | 0.51 | 0 | 0.25 | 22.32 |
| 2.95 | 0.02 | 5.52 | 0.44 | 0 | 0.43 | 16.77 |
| 3.05 | 0.11 | 4.26 | 0.39 | 0 | 0.54 | 11.22 |
| 3.15 | 0.28 | 3.03 | 0.43 | 0 | 0.66 | 8.10 |
| 3.25 | 0.62 | 1.95 | 0.40 | 0 | 0.72 | 5.82 |
| 3.35 | 1.02 | 1.36 | 0.43 | 0 | 0.60 | 4.49 |
| 3.45 | 1.55 | 0.98 | 0.47 | 0 | 0.64 | 4.00 |
| 3.55 | 1.85 | 0.69 | 0.45 | 0.02 | 0.66 | 3.22 |
| 3.65 | 2.16 | 0.51 | 0.47 | 0.03 | 0.54 | 2.92 |
| 3.75 | 2.29 | 0.38 | 0.50 | 0.10 | 0.53 | 2.68 |
| 3.85 | 2.19 | 0.36 | 0.52 | 0.21 | 0.54 | 2.94 |
| 3.95 | 2.02 | 0.32 | 0.57 | 0.39 | 0.51 | 2.65 |
| 4.05 | 1.91 | 0.30 | 0.59 | 0.65 | 0.49 | 2.92 |
| 4.15 | 1.73 | 0.31 | 0.58 | 0.93 | 0.51 | 3.08 |
| 4.25 | 1.56 | 0.32 | 0.61 | 1.34 | 0.49 | 3.23 |
| 4.35 | 1.36 | 0.35 | 0.66 | 1.41 | 0.48 | 3.56 |
| 4.45 | 1.23 | 0.37 | 0.68 | 1.63 | 0.53 | 3.92 |
| 4.55 | 1.09 | 0.41 | 0.66 | 1.78 | 0.56 | 4.46 |
| 4.65 | 0.99 | 0.47 | 0.71 | 1.63 | 0.54 | 5.04 |
| 4.75 | 0.92 | 0.51 | 0.71 | 1.67 | 0.56 | 5.25 |
| 4.85 | 0.86 | 0.56 | 0.73 | 1.57 | 0.58 | 5.60 |
| 4.95 | 0.81 | 0.65 | 0.78 | 1.56 | 0.65 | 5.65 |
| 5.05 | 0.81 | 0.73 | 0.83 | 1.55 | 0.67 | 6.03 |
| 5.15 | 0.79 | 0.76 | 0.84 | 1.39 | 0.66 | 5.72 |
| 5.25 | 0.83 | 0.81 | 0.81 | 1.48 | 0.69 | 5.65 |
| 5.35 | 0.84 | 0.89 | 0.78 | 1.36 | 0.72 | 5.24 |
| 5.45 | 0.91 | 0.95 | 0.78 | 1.38 | 0.77 | 4.73 |
| 5.55 | 0.96 | 1.00 | 0.78 | 1.32 | 0.75 | 4.21 |
| 5.65 | 0.97 | 1.08 | 0.76 | 1.23 | 0.79 | 3.69 |
| 5.75 | 0.95 | 1.13 | 0.78 | 1.14 | 0.77 | 3.11 |
| 5.85 | 0.92 | 1.20 | 0.79 | 1.03 | 0.84 | 2.59 |
| 5.95 | 0.89 | 1.30 | 0.79 | 0.94 | 0.86 | 2.29 |

At 1210 K:

| r (Å) | Br–Br | Br–Sm | Br–Au | Sm–Sm | Sm–Au | Au–Au |
| --- | --- | --- | --- | --- | --- | --- |
| 2.25 | 0 | 0 | 0.04 | 0 | 0 | 0 |
| 2.35 | 0 | 0 | 0.26 | 0 | 0 | 0.24 |
| 2.45 | 0 | 0.12 | 0.59 | 0 | 0 | 2.96 |
| 2.55 | 0 | 0.70 | 0.85 | 0 | 0.02 | 13.06 |
| 2.65 | 0 | 2.43 | 0.79 | 0 | 0.04 | 22.54 |
| 2.75 | 0 | 4.49 | 0.67 | 0 | 0.11 | 24.48 |
| 2.85 | 0.01 | 5.44 | 0.57 | 0 | 0.32 | 21.73 |
| 2.95 | 0.05 | 5.21 | 0.48 | 0 | 0.50 | 15.51 |
| 3.05 | 0.16 | 4.14 | 0.44 | 0 | 0.58 | 10.91 |
| 3.15 | 0.36 | 2.99 | 0.41 | 0 | 0.66 | 8.65 |
| 3.25 | 0.71 | 2.03 | 0.42 | 0 | 0.63 | 5.80 |
| 3.35 | 1.18 | 1.44 | 0.46 | 0 | 0.60 | 5.03 |
| 3.45 | 1.57 | 1.00 | 0.50 | 0.01 | 0.62 | 3.93 |
| 3.55 | 1.92 | 0.75 | 0.51 | 0.01 | 0.58 | 3.49 |
| 3.65 | 2.13 | 0.61 | 0.49 | 0.04 | 0.61 | 2.95 |
| 3.75 | 2.19 | 0.46 | 0.52 | 0.09 | 0.50 | 2.90 |
| 3.85 | 2.05 | 0.40 | 0.54 | 0.24 | 0.55 | 2.70 |
| 3.95 | 2.02 | 0.39 | 0.57 | 0.43 | 0.53 | 2.87 |
| 4.05 | 1.85 | 0.35 | 0.58 | 0.67 | 0.46 | 3.08 |
| 4.15 | 1.64 | 0.35 | 0.59 | 0.86 | 0.53 | 3.10 |
| 4.25 | 1.47 | 0.34 | 0.61 | 1.17 | 0.50 | 3.36 |
| 4.35 | 1.38 | 0.35 | 0.64 | 1.43 | 0.53 | 3.51 |
| 4.45 | 1.22 | 0.40 | 0.65 | 1.60 | 0.53 | 3.83 |
| 4.55 | 1.10 | 0.44 | 0.69 | 1.74 | 0.52 | 4.38 |
| 4.65 | 1.00 | 0.50 | 0.70 | 1.76 | 0.50 | 4.73 |
| 4.75 | 0.92 | 0.54 | 0.74 | 1.78 | 0.55 | 5.18 |
| 4.85 | 0.87 | 0.60 | 0.75 | 1.70 | 0.60 | 5.11 |
| 4.95 | 0.83 | 0.64 | 0.79 | 1.56 | 0.58 | 5.42 |
| 5.05 | 0.81 | 0.73 | 0.81 | 1.49 | 0.62 | 5.50 |
| 5.15 | 0.81 | 0.79 | 0.81 | 1.48 | 0.68 | 5.31 |
| 5.25 | 0.83 | 0.84 | 0.81 | 1.36 | 0.63 | 5.55 |
| 5.35 | 0.87 | 0.88 | 0.79 | 1.31 | 0.67 | 4.95 |
| 5.45 | 0.92 | 0.96 | 0.79 | 1.36 | 0.75 | 4.59 |
| 5.55 | 0.93 | 1.03 | 0.80 | 1.41 | 0.75 | 4.10 |
| 5.65 | 0.96 | 1.07 | 0.78 | 1.30 | 0.78 | 3.55 |
| 5.75 | 0.94 | 1.15 | 0.77 | 1.10 | 0.85 | 2.97 |
| 5.85 | 0.91 | 1.20 | 0.79 | 1.07 | 0.88 | 2.62 |
| 5.95 | 0.88 | 1.24 | 0.81 | 0.96 | 0.87 | 2.35 |

At 1360 K:

| r (Å) | Br–Br | Br–Sm | Br–Au | Sm–Sm | Sm–Au | Au–Au |
| --- | --- | --- | --- | --- | --- | --- |
| 2.15 | 0 | 0 | 0.01 | 0 | 0 | 0 |
| 2.25 | 0 | 0 | 0.09 | 0 | 0 | 0.02 |
| 2.35 | 0 | 0 | 0.35 | 0 | 0 | 0.45 |
| 2.45 | 0 | 0.15 | 0.83 | 0 | 0 | 3.94 |
| 2.55 | 0 | 0.89 | 0.93 | 0 | 0 | 13.70 |
| 2.65 | 0 | 2.68 | 0.80 | 0 | 0.06 | 22.59 |
| 2.75 | 0 | 4.59 | 0.69 | 0 | 0.15 | 23.37 |
| 2.85 | 0.02 | 5.25 | 0.56 | 0 | 0.40 | 19.75 |
| 2.95 | 0.07 | 4.80 | 0.51 | 0 | 0.63 | 15.12 |
| 3.05 | 0.19 | 3.93 | 0.46 | 0 | 0.72 | 10.73 |
| 3.15 | 0.43 | 2.95 | 0.42 | 0 | 0.68 | 8.43 |
| 3.25 | 0.71 | 2.08 | 0.43 | 0 | 0.75 | 6.11 |
| 3.35 | 1.15 | 1.48 | 0.49 | 0 | 0.67 | 4.97 |
| 3.45 | 1.51 | 1.09 | 0.44 | 0 | 0.63 | 4.03 |
| 3.55 | 1.80 | 0.78 | 0.51 | 0.02 | 0.60 | 3.28 |
| 3.65 | 2.02 | 0.68 | 0.52 | 0.05 | 0.59 | 3.36 |
| 3.75 | 2.03 | 0.55 | 0.56 | 0.14 | 0.64 | 3.03 |
| 3.85 | 2.01 | 0.43 | 0.53 | 0.27 | 0.60 | 2.96 |
| 3.95 | 1.90 | 0.41 | 0.60 | 0.36 | 0.54 | 2.86 |
| 4.05 | 1.79 | 0.40 | 0.60 | 0.64 | 0.51 | 3.23 |
| 4.15 | 1.63 | 0.37 | 0.61 | 0.86 | 0.50 | 3.21 |
| 4.25 | 1.50 | 0.40 | 0.62 | 1.07 | 0.57 | 3.47 |
| 4.35 | 1.36 | 0.42 | 0.69 | 1.34 | 0.51 | 3.54 |
| 4.45 | 1.24 | 0.44 | 0.67 | 1.46 | 0.59 | 3.69 |
| 4.55 | 1.13 | 0.45 | 0.65 | 1.65 | 0.55 | 4.31 |
| 4.65 | 1.06 | 0.49 | 0.71 | 1.65 | 0.52 | 4.62 |
| 4.75 | 1.01 | 0.52 | 0.74 | 1.58 | 0.61 | 5.00 |
| 4.85 | 0.94 | 0.59 | 0.81 | 1.59 | 0.56 | 5.16 |
| 4.95 | 0.89 | 0.63 | 0.81 | 1.45 | 0.59 | 5.43 |
| 5.05 | 0.85 | 0.72 | 0.84 | 1.57 | 0.63 | 5.38 |
| 5.15 | 0.86 | 0.78 | 0.82 | 1.54 | 0.65 | 5.31 |
| 5.25 | 0.84 | 0.82 | 0.86 | 1.42 | 0.68 | 5.18 |
| 5.35 | 0.88 | 0.90 | 0.81 | 1.45 | 0.72 | 4.73 |
| 5.45 | 0.90 | 0.92 | 0.81 | 1.44 | 0.77 | 4.53 |
| 5.55 | 0.96 | 0.99 | 0.80 | 1.28 | 0.75 | 3.99 |
| 5.65 | 0.95 | 1.04 | 0.81 | 1.29 | 0.85 | 3.48 |
| 5.75 | 0.94 | 1.14 | 0.80 | 1.17 | 0.77 | 3.19 |
| 5.85 | 0.90 | 1.17 | 0.82 | 1.13 | 0.80 | 2.74 |
| 5.95 | 0.89 | 1.23 | 0.83 | 0.99 | 0.83 | 2.57 |

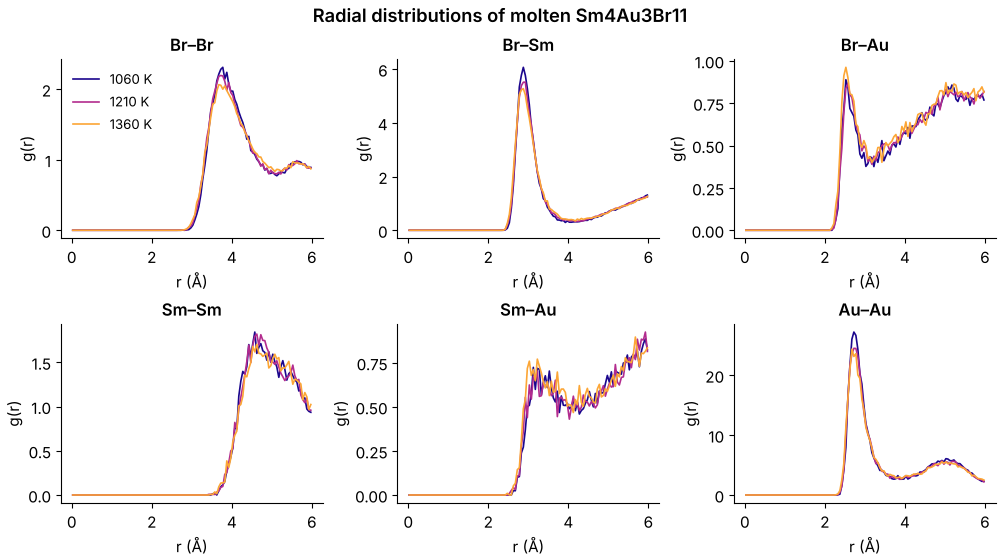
The radial distribution of each pair of elements in molten Sm4Au3Br11, at 1060, 1210 and 1360 K.

The number of neighbours is the integral of 4πr²ρ g(r) out to the minimum after the first peak, on the finer steps. A peak under 0.8 doesn't count, and a pair is left out unless g(r), smoothed, then falls to under 1 and under 0.6 of the peak within the range gathered.

| T (K) | Pair | Peak (Å) | Height | Minimum (Å) | Of the second round the first | Of the first round the second |
| --- | --- | --- | --- | --- | --- | --- |
| 1060 | Br–Br | 3.78 | 2.3 | 5.15 | 9.71 | 9.71 |
| 1210 | Br–Br | 3.73 | 2.2 | 5.15 | 9.75 | 9.75 |
| 1360 | Br–Br | 3.68 | 2.1 | 5.20 | 9.62 | 9.62 |
| 1060 | Br–Sm | 2.88 | 6.1 | 4.15 | 2.34 | 6.44 |
| 1210 | Br–Sm | 2.93 | 5.5 | 4.25 | 2.41 | 6.62 |
| 1360 | Br–Sm | 2.88 | 5.3 | 4.20 | 2.32 | 6.37 |
| 1210 | Br–Au | 2.58 | 0.9 | 3.20 | 0.22 | 0.81 |
| 1360 | Br–Au | 2.53 | 1.0 | 3.20 | 0.23 | 0.85 |

## Diffusion

The mean squared displacement of Br, in Å²:

| Time (ps) | 1060 K | 1210 K | 1360 K |
| --- | --- | --- | --- |
| 0.1 | 0.24 | 0.28 | 0.32 |
| 0.2 | 0.57 | 0.66 | 0.78 |
| 0.3 | 0.85 | 0.97 | 1.18 |
| 0.4 | 1.08 | 1.24 | 1.54 |
| 0.7 | 1.61 | 1.91 | 2.48 |
| 1.2 | 2.35 | 2.86 | 3.92 |
| 1.9 | 3.26 | 4.09 | 5.86 |
| 3.1 | 4.73 | 6.06 | 9.16 |
| 5.0 | 6.98 | 8.98 | 14.01 |
| 7.5 | 9.92 | 12.93 | 20.61 |
| 10.0 | 12.60 | 16.61 | 27.13 |
| 12.5 | 15.04 | 20.00 | 33.92 |
| 15.0 | 17.74 | 23.48 | 40.49 |
| 17.5 | 20.45 | 26.72 | 46.41 |
| 20.0 | 23.18 | 29.70 | 52.14 |

The mean squared displacement of Sm, in Å²:

| Time (ps) | 1060 K | 1210 K | 1360 K |
| --- | --- | --- | --- |
| 0.1 | 0.13 | 0.15 | 0.17 |
| 0.2 | 0.33 | 0.38 | 0.44 |
| 0.3 | 0.53 | 0.61 | 0.71 |
| 0.4 | 0.70 | 0.82 | 0.96 |
| 0.7 | 1.15 | 1.37 | 1.65 |
| 1.2 | 1.75 | 2.15 | 2.69 |
| 1.9 | 2.46 | 3.19 | 4.07 |
| 3.1 | 3.59 | 4.91 | 6.36 |
| 5.0 | 5.31 | 7.62 | 9.74 |
| 7.5 | 7.65 | 11.36 | 14.13 |
| 10.0 | 9.89 | 15.07 | 18.54 |
| 12.5 | 12.09 | 18.57 | 22.71 |
| 15.0 | 14.42 | 22.44 | 26.84 |
| 17.5 | 16.84 | 25.63 | 30.16 |
| 20.0 | 19.37 | 29.28 | 33.85 |

The mean squared displacement of Au, in Å²:

| Time (ps) | 1060 K | 1210 K | 1360 K |
| --- | --- | --- | --- |
| 0.1 | 0.10 | 0.12 | 0.13 |
| 0.2 | 0.27 | 0.32 | 0.37 |
| 0.3 | 0.45 | 0.54 | 0.62 |
| 0.4 | 0.61 | 0.75 | 0.88 |
| 0.7 | 1.08 | 1.37 | 1.66 |
| 1.2 | 1.77 | 2.35 | 2.94 |
| 1.9 | 2.61 | 3.65 | 4.60 |
| 3.1 | 3.83 | 5.74 | 7.24 |
| 5.0 | 5.65 | 9.01 | 11.03 |
| 7.5 | 7.64 | 13.33 | 15.11 |
| 10.0 | 9.12 | 17.26 | 18.58 |
| 12.5 | 10.68 | 20.80 | 21.89 |
| 15.0 | 12.18 | 24.46 | 24.58 |
| 17.5 | 13.99 | 27.09 | 26.92 |
| 20.0 | 15.46 | 28.48 | 28.79 |

D is a sixth of the slope between a tenth and four tenths of the run, with an error from resampling the atoms. The table has it in 10⁻⁵ cm²/s, which is a tenth of an Å²/ps.

| Element | 1060 K | 1210 K | 1360 K |
| --- | --- | --- | --- |
| Br | 1.78 ± 0.12 | 2.29 ± 0.14 | 4.26 ± 0.22 |
| Sm | 1.55 ± 0.20 | 2.40 ± 0.26 | 2.68 ± 0.25 |
| Au | 1.07 ± 0.11 | 2.21 ± 0.16 | 1.97 ± 0.18 |

## Ionic conductivity

If the ions moved independently with their nominal charges, σ would be Σ N q² D / (V kT), which is 16.02 S/cm when q is in e, D in Å²/ps, V in Å³ and kT in eV. At 1060 K that is 16.02 × (132 × 1² × 0.1777 + 48 × 2² × 0.1546 + 36 × 1² × 0.1073)/(7926 × 0.0913) = 1.26 S/cm. Ions that are bound in a complex move together and carry less. So the second value uses the growth of the squared total dipole, Σ q r, between 1 and 3 ps, in the place of 6 t Σ N q² D. Its error is from five blocks.

| T (K) | Independent (S/cm) | Dipole's growth over 6 t V (e²/Å ps) | Together (S/cm) |
| --- | --- | --- | --- |
| 1060 | 1.26 ± 0.09 | 8.80e-3 ± 1.26e-3 | 1.54 ± 0.22 |
| 1210 | 1.64 ± 0.11 | 1.20e-2 ± 1.57e-3 | 1.84 ± 0.24 |
| 1360 | 1.92 ± 0.09 | 2.04e-2 ± 1.51e-3 | 2.79 ± 0.21 |

## Viscosity

The viscosity is V/kT times the integral of a shear stress's correlation with itself. Five independent shear stresses were followed, each in two halves of the run, and the error is the standard error of those ten. The table has the integral in mPa s against its upper limit.

| Limit (ps) | 1060 K | 1210 K | 1360 K |
| --- | --- | --- | --- |
| 0.2 | 1.20 ± 0.08 | 1.12 ± 0.05 | 1.02 ± 0.10 |
| 0.4 | 1.57 ± 0.11 | 1.35 ± 0.09 | 1.21 ± 0.17 |
| 0.6 | 1.76 ± 0.13 | 1.49 ± 0.12 | 1.36 ± 0.25 |
| 0.8 | 1.96 ± 0.17 | 1.59 ± 0.15 | 1.52 ± 0.29 |
| 1.0 | 2.18 ± 0.20 | 1.74 ± 0.20 | 1.60 ± 0.32 |
| 1.2 | 2.29 ± 0.22 | 1.86 ± 0.22 | 1.68 ± 0.31 |
| 1.4 | 2.34 ± 0.22 | 1.91 ± 0.27 | 1.69 ± 0.31 |
| 1.6 | 2.33 ± 0.25 | 2.02 ± 0.29 | 1.82 ± 0.33 |
| 1.8 | 2.32 ± 0.29 | 2.06 ± 0.33 | 1.82 ± 0.34 |
| 2.0 | 2.28 ± 0.33 | 2.10 ± 0.35 | 1.80 ± 0.37 |
| 2.2 | 2.25 ± 0.37 | 2.17 ± 0.34 | 1.72 ± 0.37 |
| 2.4 | 2.21 ± 0.40 | 2.23 ± 0.36 | 1.71 ± 0.37 |
| 2.6 | 2.21 ± 0.42 | 2.28 ± 0.37 | 1.65 ± 0.35 |
| 2.8 | 2.26 ± 0.47 | 2.30 ± 0.39 | 1.62 ± 0.36 |
| 3.0 | 2.31 ± 0.52 | 2.26 ± 0.43 | 1.62 ± 0.37 |
| 3.2 | 2.41 ± 0.56 | 2.33 ± 0.45 | 1.70 ± 0.40 |
| 3.4 | 2.51 ± 0.59 | 2.37 ± 0.49 | 1.78 ± 0.44 |
| 3.6 | 2.61 ± 0.59 | 2.39 ± 0.54 | 1.80 ± 0.47 |
| 3.8 | 2.63 ± 0.62 | 2.43 ± 0.56 | 1.91 ± 0.53 |
| 4.0 | 2.75 ± 0.65 | 2.40 ± 0.60 | 2.02 ± 0.58 |

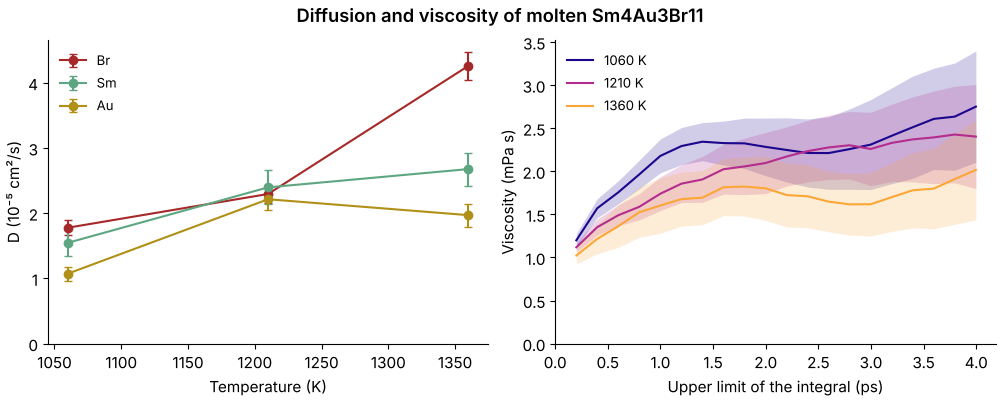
Each element's diffusion coefficient in molten Sm4Au3Br11 against temperature (left), and the Green–Kubo integral of its shear stress with its standard error (right). Its noise grows with the limit, so a viscosity is read from the first stretch that rises by under 15%, if there is one, and leaves out any later drift.

Noise grows with the limit, so the value taken is the mean over the first stretch, from 0.6, 1, 1.4 or 2 ps to twice that, in which the integral rises by under 15%. Half that stretch's change is added to its error in quadrature. Failing such a stretch the last is used, and gives only a lower limit if the rise is larger than the error. At 1060 K it is 2.29 ± 0.26 mPa s, from 1 to 2 ps. At 1210 K it is 2.30 ± 0.47 mPa s, from 2 to 4 ps. At 1360 K it is 1.74 ± 0.35 mPa s, from 1 to 2 ps.

In the runs of the melt the potential warned, for 19% of the configurations, that its answers are less reliable.
